# Powder patterns and thermal motion: Sn2B2OF8, polymorph S4

DFT here is VASP in r²SCAN+rVV10.

The nominal charges in Sn2B2OF8 are Sn +2, B +3, O -2 and F -1.

The phonons here are calculated in the learned interatomic potential that was used for the structure search.

A powder pattern is how a laboratory would recognise the phase. The lines' places follow from the cell by Bragg's law, λ = 2d sin θ, and their strengths from the structure factor F = Σ f·exp(−2π² g·U·g)·exp(2πi g·r), summed over the atoms. Here g is the reciprocal vector of length 1/d, r an atom's place, U its tensor of mean square displacements, and f its scattering strength. For X-rays f starts at the atomic number and falls with sin θ/λ, and for neutrons it's a fixed length, which doesn't grow with the atomic number. Both come from standard tables for neutral, natural atoms. The wavelength is set to λ = 1.5406 Å (copper Kα₁) throughout.

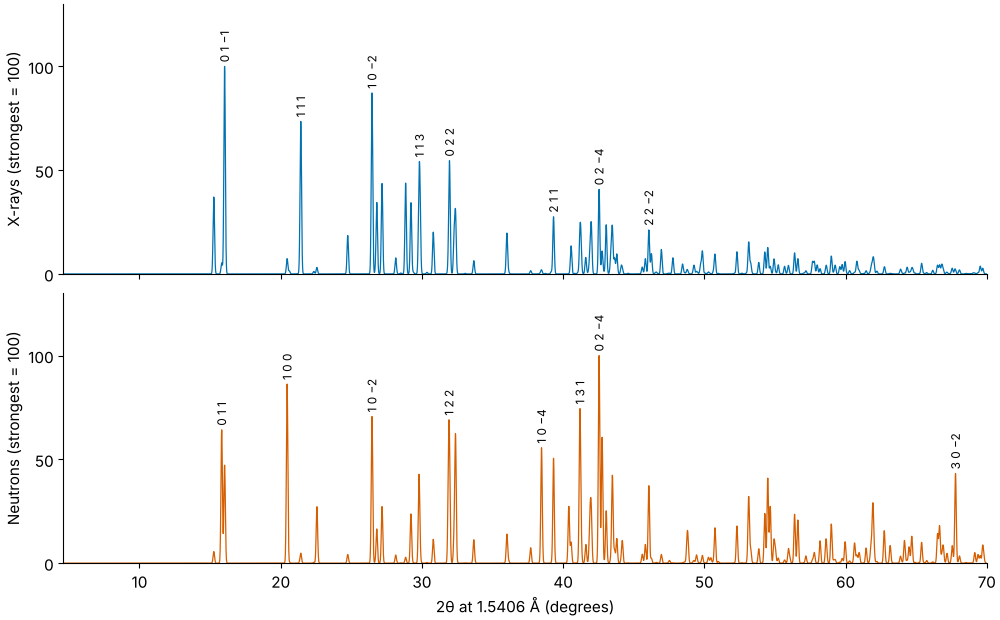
The calculated powder pattern of S4, for X-rays (top) and neutrons (bottom). Lines are given a full width of 0.12°, and some strong peaks are labelled, in the conventional cell of S4, by the reflection that adds the most at their top.

## Polymorph S4

DFT's static cell, in P1, has a = 4.536, b = 6.687 and c = 11.499 Å, with α = 87.4°, β = 84.6° and γ = 70.5°. The thermal strain comes from the learned potential's phonons in twelve strained cells. To first order it is the elastic compliance times Σ E·γ/V, where E is a mode's energy with its zero-point part, γ its Grüneisen tensor and V the volume. At 300 K that gives 1.71%, 0.51% and 1.23% along a, b and c. The cell then has a = 4.613, b = 6.721 and c = 11.639 Å, with α = 87.7°, β = 85.5° and γ = 70.5°, which is 3.6% larger in volume. The fractional coordinates are left as DFT's.

### Thermal motion

An atom of mass m has U = Σ E·e·e*/(m·ω²), averaged over the mesh's wave vectors and summed over the branches, where E is a mode's energy with its zero-point part and e the atom's part of its eigenvector. These come from the learned potential's harmonic phonons, on a mesh of 14×10×6. A finite mesh misses a little of the longest waves' motion. At 300 K the distinct sites have the following, in Å², with B = 8π²U for the mean.

| Element and Wyckoff letter | x | y | z | Least U | Middle | Greatest | Mean U | B |
| --- | --- | --- | --- | --- | --- | --- | --- | --- |
| B a | 0.5442 | 0.1094 | 0.5872 | 0.0113 | 0.0135 | 0.0219 | 0.0156 | 1.23 |
| B a | 0.4387 | 0.3946 | 0.9238 | 0.0118 | 0.0151 | 0.0292 | 0.0187 | 1.48 |
| B a | 0.5367 | 0.6086 | 0.0883 | 0.0121 | 0.0137 | 0.0226 | 0.0161 | 1.27 |
| B a | 0.4422 | 0.8933 | 0.4242 | 0.0114 | 0.0152 | 0.0275 | 0.0180 | 1.42 |
| O a | 0.5600 | 0.9139 | 0.5348 | 0.0113 | 0.0143 | 0.0334 | 0.0197 | 1.55 |
| O a | 0.5549 | 0.4136 | 0.0349 | 0.0116 | 0.0145 | 0.0334 | 0.0198 | 1.56 |
| F a | 0.6672 | 0.3827 | 0.8295 | 0.0183 | 0.0282 | 0.0436 | 0.0300 | 2.37 |
| F a | 0.3086 | 0.1649 | 0.6835 | 0.0186 | 0.0202 | 0.0258 | 0.0215 | 1.70 |
| F a | 0.6307 | 0.7950 | 0.7720 | 0.0153 | 0.0187 | 0.0226 | 0.0188 | 1.49 |
| F a | 0.2230 | 0.6879 | 0.6748 | 0.0179 | 0.0205 | 0.0234 | 0.0206 | 1.63 |
| F a | 0.3761 | 0.2007 | 0.9296 | 0.0147 | 0.0223 | 0.0579 | 0.0316 | 2.50 |
| F a | 0.4811 | 0.2806 | 0.5094 | 0.0112 | 0.0257 | 0.0432 | 0.0267 | 2.11 |
| F a | 0.8324 | 0.0834 | 0.6342 | 0.0142 | 0.0235 | 0.0317 | 0.0231 | 1.82 |
| F a | 0.1654 | 0.5638 | 0.9029 | 0.0162 | 0.0297 | 0.0366 | 0.0275 | 2.17 |
| F a | 0.6661 | 0.8864 | 0.3288 | 0.0175 | 0.0292 | 0.0387 | 0.0285 | 2.25 |
| F a | 0.3078 | 0.6642 | 0.1840 | 0.0202 | 0.0254 | 0.0331 | 0.0262 | 2.07 |
| F a | 0.6563 | 0.2915 | 0.2701 | 0.0163 | 0.0179 | 0.0225 | 0.0189 | 1.49 |
| F a | 0.2308 | 0.1833 | 0.1762 | 0.0182 | 0.0191 | 0.0236 | 0.0203 | 1.60 |
| F a | 0.3884 | 0.6971 | 0.4296 | 0.0142 | 0.0221 | 0.0544 | 0.0302 | 2.39 |
| F a | 0.4802 | 0.7802 | 0.0101 | 0.0119 | 0.0235 | 0.0489 | 0.0281 | 2.22 |
| F a | 0.8316 | 0.5798 | 0.1345 | 0.0140 | 0.0184 | 0.0345 | 0.0223 | 1.76 |
| F a | 0.1623 | 0.0593 | 0.4047 | 0.0161 | 0.0285 | 0.0330 | 0.0259 | 2.04 |
| Sn a | 0.7372 | 0.5919 | 0.6247 | 0.0126 | 0.0178 | 0.0242 | 0.0182 | 1.44 |
| Sn a | 0.0993 | 0.9256 | 0.8099 | 0.0152 | 0.0203 | 0.0229 | 0.0194 | 1.54 |
| Sn a | 0.7318 | 0.0897 | 0.1227 | 0.0132 | 0.0179 | 0.0209 | 0.0173 | 1.37 |
| Sn a | 0.0378 | 0.4183 | 0.3102 | 0.0137 | 0.0207 | 0.0249 | 0.0198 | 1.56 |

| T (K) | Mean U of B | Mean U of O | Mean U of F | Mean U of Sn |
| --- | --- | --- | --- | --- |
| 0 | 0.0034 | 0.0038 | 0.0050 | 0.0020 |
| 100 | 0.0070 | 0.0078 | 0.0098 | 0.0065 |
| 200 | 0.0120 | 0.0137 | 0.0172 | 0.0126 |
| 300 | 0.0171 | 0.0197 | 0.0250 | 0.0187 |
| 400 | 0.0223 | 0.0259 | 0.0330 | 0.0248 |
| 600 | 0.0329 | 0.0384 | 0.0491 | 0.0372 |
| 900 | 0.0488 | 0.0573 | 0.0733 | 0.0558 |

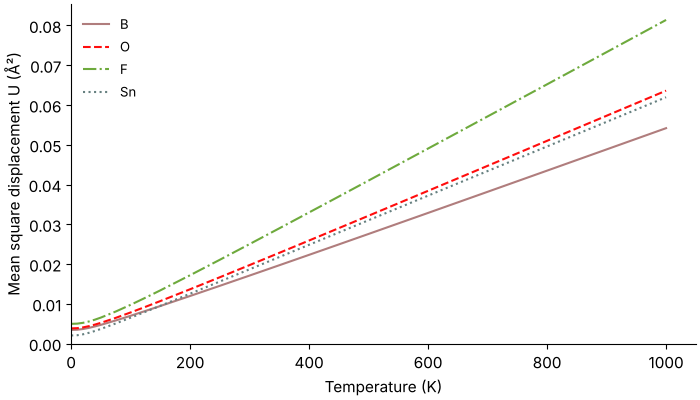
The harmonic mean square displacement along one direction in S4, averaged over directions and over each element's atoms. What remains at 0 K is zero-point motion.

### The strongest X-ray line, worked through

For 0 1 −1, d = 5.5256 Å, so 2θ = 16.03° and sin θ/λ = 0.0905 per Å. Each element's sum is over its atoms in the calculated cell of 26, and holds their phases and thermal factors.

| Element | f (electrons) | Sum, real part | Imaginary part |
| --- | --- | --- | --- |
| B | 4.20 | −3.916 | 0.109 |
| O | 7.37 | −1.438 | 1.368 |
| F | 8.42 | −2.807 | −1.052 |
| Sn | 46.92 | 3.443 | 0.868 |

Adding f times each sum gives |F| = 118.7 electrons. The line's strength is |F|² times the number of equivalent reflections, 2, times the Lorentz and polarisation factor (1 + cos²2θ)/(sin²θ·cos θ) = 100.0. Neutrons have the same form without the factor 1 + cos²2θ.

### Lines

From 2θ = 3.1° to 70°, 142 distinct reflections reach 1% of the strongest for X-rays or for neutrons. Reflections that overlap are listed apart.

| h k l | d (Å) | 2θ (°) | Equivalents | X-ray F (electrons) | X-ray strength (strongest = 100) | Neutron F (fm) | Neutron strength (strongest = 100) |
| --- | --- | --- | --- | --- | --- | --- | --- |
| 0 0 2 | 5.8008 | 15.26 | 2 | 68.7 | 37.1 | 8.2 | 5.6 |
| 0 1 1 | 5.5970 | 15.82 | 2 | 27.1 | 5.4 | 28.6 | 64.2 |
| 0 1 −1 | 5.5256 | 16.03 | 2 | 118.7 | 100.0 | 24.8 | 47.2 |
| 1 0 0 | 4.3388 | 20.45 | 2 | 41.4 | 7.4 | 42.7 | 86.3 |
| 1 1 0 | 4.3061 | 20.61 | 2 | 18.7 | 1.5 | 2.9 | 0.4 |
| 1 0 1 | 4.1587 | 21.35 | 2 | 16.2 | 1.0 | 3.1 | 0.4 |
| 1 1 1 | 4.1445 | 21.42 | 2 | 136.8 | 73.1 | 10.4 | 4.6 |
| 1 0 −1 | 3.9753 | 22.35 | 2 | 18.5 | 1.2 | 3.1 | 0.4 |
| 1 1 −1 | 3.9374 | 22.56 | 2 | 30.0 | 3.1 | 26.3 | 27.2 |
| 1 1 2 | 3.5953 | 24.74 | 2 | 21.8 | 1.4 | 3.5 | 0.4 |
| 1 0 2 | 3.5948 | 24.75 | 2 | 77.0 | 17.1 | 10.7 | 3.8 |
| 1 0 −2 | 3.3654 | 26.46 | 2 | 186.4 | 87.2 | 49.5 | 70.7 |
| 0 1 3 | 3.3236 | 26.80 | 2 | 118.4 | 34.2 | 24.1 | 16.4 |
| 0 1 −3 | 3.2788 | 27.18 | 2 | 135.5 | 43.5 | 31.5 | 27.3 |
| 0 2 0 | 3.1682 | 28.14 | 2 | 59.3 | 7.7 | 12.4 | 3.9 |
| 1 2 0 | 3.0926 | 28.85 | 2 | 144.7 | 43.7 | 10.8 | 2.8 |
| 1 −1 1 | 3.0536 | 29.22 | 2 | 130.0 | 34.4 | 31.5 | 23.7 |
| 1 1 3 | 2.9966 | 29.79 | 2 | 134.4 | 35.2 | 42.0 | 40.7 |
| −1 1 1 | 2.9898 | 29.86 | 2 | 128.1 | 31.8 | 14.3 | 4.7 |
| 0 0 4 | 2.9004 | 30.80 | 2 | 105.3 | 20.1 | 23.0 | 11.5 |
| 1 2 2 | 2.8044 | 31.89 | 2 | 63.3 | 6.8 | 46.9 | 44.6 |
| 0 2 2 | 2.7985 | 31.95 | 2 | 174.9 | 51.3 | 45.4 | 41.7 |
| 1 1 −3 | 2.7711 | 32.28 | 2 | 104.2 | 17.8 | 25.0 | 12.4 |
| 0 2 −2 | 2.7628 | 32.38 | 2 | 131.6 | 28.2 | 55.4 | 60.4 |
| 1 2 −2 | 2.6595 | 33.67 | 2 | 65.3 | 6.4 | 24.8 | 11.3 |
| 1 0 4 | 2.4916 | 36.02 | 2 | 122.5 | 19.4 | 29.2 | 13.8 |
| 1 −1 3 | 2.4841 | 36.13 | 2 | 27.8 | 1.0 | 8.6 | 1.2 |
| −1 1 3 | 2.3841 | 37.70 | 2 | 36.9 | 1.6 | 22.3 | 7.4 |
| 1 0 −4 | 2.3382 | 38.47 | 2 | 41.6 | 1.9 | 62.2 | 55.6 |
| 2 1 1 | 2.2896 | 39.32 | 2 | 160.7 | 27.5 | 60.5 | 50.5 |
| 1 −2 0 | 2.2308 | 40.40 | 2 | 10.4 | 0.1 | 45.6 | 27.3 |
| 2 1 −1 | 2.2223 | 40.56 | 2 | 116.7 | 13.5 | 27.7 | 10.0 |
| 1 3 1 | 2.1903 | 41.18 | 2 | 70.9 | 4.8 | 64.5 | 52.9 |
| 0 1 5 | 2.1897 | 41.19 | 2 | 115.6 | 12.8 | 36.2 | 16.6 |
| 1 2 4 | 2.1864 | 41.26 | 2 | 117.5 | 13.2 | 33.2 | 14.0 |
| 2 0 0 | 2.1694 | 41.60 | 2 | 82.8 | 6.4 | 19.4 | 4.7 |
| 0 1 −5 | 2.1682 | 41.62 | 2 | 41.3 | 1.6 | 19.1 | 4.5 |
| 0 2 4 | 2.1558 | 41.87 | 2 | 68.5 | 4.4 | 27.9 | 9.6 |
| 2 2 0 | 2.1531 | 41.93 | 2 | 95.5 | 8.4 | 37.0 | 16.8 |
| 1 3 −1 | 2.1497 | 42.00 | 2 | 149.5 | 20.5 | 40.4 | 20.0 |
| 0 2 −4 | 2.1232 | 42.54 | 2 | 213.4 | 40.7 | 91.3 | 100.0 |
| 1 1 5 | 2.1131 | 42.76 | 2 | 111.5 | 11.0 | 71.4 | 60.7 |
| 1 −2 2 | 2.0995 | 43.05 | 2 | 164.0 | 23.4 | 46.3 | 25.1 |
| 0 3 1 | 2.0836 | 43.39 | 2 | 112.8 | 10.9 | 14.7 | 2.5 |
| 2 0 2 | 2.0793 | 43.49 | 2 | 155.7 | 20.6 | 60.2 | 41.8 |
| 0 3 −1 | 2.0724 | 43.64 | 2 | 81.7 | 5.6 | 12.9 | 1.9 |
| 2 2 2 | 2.0723 | 43.64 | 2 | 46.5 | 1.8 | 19.1 | 4.2 |
| −1 2 2 | 2.0652 | 43.80 | 2 | 107.2 | 9.6 | 32.2 | 11.8 |
| 1 2 −4 | 2.0513 | 44.11 | 2 | 64.5 | 3.4 | 11.1 | 1.4 |
| 2 1 3 | 2.0479 | 44.19 | 2 | 50.8 | 2.1 | 30.5 | 10.4 |
| 2 0 −2 | 1.9877 | 45.60 | 2 | 64.8 | 3.2 | 20.0 | 4.3 |
| 1 1 −5 | 1.9788 | 45.82 | 2 | 98.7 | 7.4 | 29.2 | 9.0 |
| 2 2 −2 | 1.9687 | 46.07 | 2 | 168.5 | 21.2 | 59.8 | 37.4 |
| 1 3 3 | 1.9614 | 46.25 | 2 | 114.7 | 9.7 | 15.0 | 2.3 |
| 0 0 6 | 1.9336 | 46.95 | 2 | 128.2 | 11.8 | 20.3 | 4.2 |
| 2 1 −3 | 1.9115 | 47.53 | 2 | 21.0 | 0.3 | 11.4 | 1.3 |
| 1 −1 5 | 1.9024 | 47.77 | 2 | 106.3 | 7.8 | 4.1 | 0.2 |
| 1 3 −3 | 1.8772 | 48.45 | 2 | 83.3 | 4.6 | 3.4 | 0.1 |
| 0 3 3 | 1.8657 | 48.77 | 2 | 52.1 | 1.8 | 30.9 | 9.1 |
| 2 −1 1 | 1.8635 | 48.83 | 2 | 32.8 | 0.7 | 32.3 | 9.9 |
| 2 3 1 | 1.8481 | 49.27 | 2 | 78.9 | 4.0 | 10.8 | 1.1 |
| 0 3 −3 | 1.8419 | 49.44 | 2 | 42.1 | 1.1 | 20.5 | 3.9 |
| −2 1 1 | 1.8317 | 49.74 | 2 | 85.0 | 4.5 | 5.2 | 0.2 |
| −1 1 5 | 1.8275 | 49.86 | 2 | 131.9 | 10.9 | 20.2 | 3.7 |
| 1 0 6 | 1.8131 | 50.28 | 2 | 38.6 | 0.9 | 17.6 | 2.8 |
| 2 3 −1 | 1.8072 | 50.46 | 2 | 7.8 | 0.0 | 16.9 | 2.6 |
| 2 2 4 | 1.7977 | 50.75 | 2 | 111.1 | 7.4 | 16.6 | 2.5 |
| 2 0 4 | 1.7974 | 50.75 | 2 | 58.8 | 2.1 | 40.5 | 14.6 |
| −1 2 4 | 1.7477 | 52.30 | 2 | 138.1 | 10.7 | 46.1 | 17.9 |
| 1 0 −6 | 1.7227 | 53.12 | 2 | 113.0 | 6.9 | 43.6 | 15.6 |
| 2 −1 3 | 1.7218 | 53.15 | 2 | 130.7 | 9.2 | 46.8 | 18.0 |
| 2 3 3 | 1.7180 | 53.28 | 2 | 96.2 | 5.0 | 28.0 | 6.4 |
| 2 1 5 | 1.7011 | 53.85 | 2 | 103.0 | 5.6 | 29.4 | 7.0 |
| 1 2 6 | 1.6887 | 54.28 | 2 | 143.5 | 10.6 | 54.9 | 24.0 |
| 2 0 −4 | 1.6827 | 54.49 | 2 | 157.9 | 12.7 | 72.0 | 40.9 |
| 1 4 0 | 1.6778 | 54.66 | 2 | 79.4 | 3.2 | 53.3 | 22.4 |
| 1 −3 1 | 1.6771 | 54.68 | 2 | 29.7 | 0.4 | 25.8 | 5.2 |
| −1 3 1 | 1.6702 | 54.93 | 2 | 118.0 | 7.0 | 37.0 | 10.7 |
| 2 2 −4 | 1.6673 | 55.03 | 2 | 40.2 | 0.8 | 27.9 | 6.1 |
| 0 2 6 | 1.6618 | 55.23 | 2 | 94.5 | 4.4 | 17.8 | 2.5 |
| −2 1 3 | 1.6494 | 55.68 | 2 | 86.3 | 3.6 | 14.2 | 1.5 |
| 1 3 5 | 1.6421 | 55.95 | 2 | 89.2 | 3.8 | 29.6 | 6.6 |
| 0 2 −6 | 1.6394 | 56.05 | 2 | 11.9 | 0.1 | 17.5 | 2.3 |
| 1 4 2 | 1.6304 | 56.39 | 2 | 146.5 | 10.1 | 56.1 | 23.5 |
| 2 3 −3 | 1.6243 | 56.62 | 2 | 125.4 | 7.4 | 52.9 | 20.8 |
| 0 1 7 | 1.6095 | 57.19 | 2 | 58.2 | 1.5 | 21.7 | 3.5 |
| 0 1 −7 | 1.5975 | 57.66 | 2 | 113.0 | 5.7 | 15.1 | 1.7 |
| 1 2 −6 | 1.5944 | 57.78 | 2 | 105.6 | 5.0 | 24.1 | 4.2 |
| 1 4 −2 | 1.5937 | 57.81 | 2 | 47.9 | 1.0 | 12.3 | 1.1 |
| 1 1 7 | 1.5892 | 57.99 | 2 | 98.7 | 4.3 | 1.2 | 0.0 |
| 0 4 0 | 1.5841 | 58.19 | 2 | 75.8 | 2.5 | 38.9 | 10.8 |
| 0 3 5 | 1.5739 | 58.60 | 2 | 72.8 | 2.3 | 34.5 | 8.4 |
| 2 1 −5 | 1.5727 | 58.65 | 2 | 74.5 | 2.4 | 25.6 | 4.6 |
| 2 −2 0 | 1.5646 | 58.99 | 2 | 141.3 | 8.5 | 51.9 | 18.8 |
| 1 3 −5 | 1.5606 | 59.15 | 2 | 35.8 | 0.5 | 13.4 | 1.2 |
| 1 −3 3 | 1.5579 | 59.26 | 2 | 98.4 | 4.1 | 14.9 | 1.5 |
| 0 3 −5 | 1.5502 | 59.59 | 2 | 92.0 | 3.5 | 8.6 | 0.5 |
| 2 4 0 | 1.5463 | 59.76 | 2 | 101.3 | 4.2 | 17.2 | 2.0 |
| −1 3 3 | 1.5414 | 59.97 | 2 | 116.8 | 5.6 | 38.5 | 10.1 |
| 0 4 2 | 1.5341 | 60.28 | 2 | 57.1 | 1.3 | 11.2 | 0.8 |
| 2 −2 2 | 1.5268 | 60.60 | 2 | 26.7 | 0.3 | 16.6 | 1.8 |
| 3 1 1 | 1.5258 | 60.64 | 2 | 34.8 | 0.5 | 35.3 | 8.3 |
| 0 4 −2 | 1.5222 | 60.80 | 2 | 115.9 | 5.3 | 22.2 | 3.3 |
| 2 4 2 | 1.5185 | 60.97 | 2 | 52.3 | 1.1 | 26.3 | 4.6 |
| 1 1 −7 | 1.5076 | 61.45 | 2 | 63.1 | 1.6 | 33.4 | 7.3 |
| 2 3 5 | 1.5003 | 61.79 | 2 | 22.9 | 0.2 | 29.4 | 5.6 |
| 3 2 2 | 1.4994 | 61.83 | 2 | 98.4 | 3.7 | 14.9 | 1.4 |
| 2 2 6 | 1.4983 | 61.88 | 2 | 27.1 | 0.3 | 25.0 | 4.0 |
| 2 −1 5 | 1.4972 | 61.93 | 2 | 102.5 | 4.0 | 57.7 | 21.6 |
| 3 1 −1 | 1.4962 | 61.97 | 2 | 96.8 | 3.6 | 29.5 | 5.6 |
| 2 0 6 | 1.4954 | 62.01 | 2 | 71.9 | 2.0 | 22.2 | 3.2 |
| 1 −1 7 | 1.4907 | 62.23 | 2 | 52.2 | 1.0 | 8.1 | 0.4 |
| 1 4 4 | 1.4800 | 62.73 | 2 | 62.3 | 1.4 | 44.1 | 12.4 |
| 1 −2 6 | 1.4792 | 62.76 | 2 | 77.8 | 2.2 | 25.0 | 4.0 |
| 2 4 −2 | 1.4710 | 63.16 | 2 | 23.0 | 0.2 | 36.5 | 8.4 |
| 3 1 3 | 1.4559 | 63.89 | 2 | 79.1 | 2.2 | 23.0 | 3.3 |
| 0 0 8 | 1.4502 | 64.17 | 2 | 33.2 | 0.4 | 42.2 | 10.9 |
| 3 0 0 | 1.4463 | 64.36 | 2 | 87.6 | 2.7 | 10.1 | 0.6 |
| −1 2 6 | 1.4437 | 64.49 | 2 | 37.0 | 0.5 | 35.6 | 7.7 |
| −1 1 7 | 1.4398 | 64.69 | 2 | 82.2 | 2.4 | 46.0 | 12.9 |
| 3 3 1 | 1.4383 | 64.76 | 2 | 70.0 | 1.7 | 5.5 | 0.2 |
| 1 4 −4 | 1.4261 | 65.38 | 2 | 113.9 | 4.4 | 39.1 | 9.2 |
| −2 1 5 | 1.4192 | 65.75 | 2 | 31.3 | 0.3 | 13.6 | 1.1 |
| 3 3 −1 | 1.4111 | 66.17 | 2 | 72.6 | 1.7 | 10.1 | 0.6 |
| 1 0 8 | 1.4047 | 66.51 | 2 | 111.1 | 4.0 | 48.5 | 13.8 |
| 2 4 4 | 1.4022 | 66.65 | 2 | 85.2 | 2.4 | 43.9 | 11.2 |
| 2 −2 4 | 1.4018 | 66.66 | 2 | 79.1 | 2.0 | 34.3 | 6.9 |
| 0 4 4 | 1.3993 | 66.80 | 2 | 105.5 | 3.6 | 23.0 | 3.1 |
| 2 1 7 | 1.3973 | 66.91 | 2 | 74.6 | 1.8 | 34.7 | 7.0 |
| 2 0 −6 | 1.3966 | 66.95 | 2 | 23.3 | 0.2 | 16.1 | 1.5 |
| 3 2 4 | 1.3922 | 67.19 | 2 | 43.4 | 0.6 | 28.0 | 4.5 |
| 2 2 −6 | 1.3856 | 67.55 | 2 | 90.3 | 2.6 | 37.9 | 8.2 |
| 3 1 −3 | 1.3823 | 67.73 | 2 | 67.0 | 1.4 | 21.8 | 2.7 |
| 3 3 3 | 1.3815 | 67.78 | 2 | 51.1 | 0.8 | 48.7 | 13.5 |
| 0 4 −4 | 1.3814 | 67.78 | 2 | 27.3 | 0.2 | 41.2 | 9.7 |
| 3 0 −2 | 1.3812 | 67.79 | 2 | 27.3 | 0.2 | 57.3 | 18.7 |
| 1 −3 5 | 1.3763 | 68.07 | 2 | 75.4 | 1.8 | 24.2 | 3.3 |
| −1 3 5 | 1.3574 | 69.15 | 2 | 36.7 | 0.4 | 30.3 | 5.1 |
| −2 2 4 | 1.3535 | 69.38 | 2 | 47.1 | 0.7 | 27.4 | 4.2 |
| 1 −4 0 | 1.3508 | 69.53 | 2 | 112.1 | 3.8 | 25.7 | 3.6 |
| 1 0 −8 | 1.3479 | 69.71 | 2 | 95.1 | 2.7 | 38.3 | 8.1 |
| 1 2 8 | 1.3465 | 69.79 | 2 | 23.7 | 0.2 | 20.5 | 2.3 |

## Limits

As a test, six supercells were drawn from the harmonic phonons' own distribution of displacements, with zero-point motion. This is the rms force that the harmonic constants miss in them, as a share of the whole, at the first of 100, 300 and 600 K where it passes 40%. The test's supercell is smaller than the phonons', and has harmonic constants of its own. A large share need not shift an element's mean frequency much.

| T (K) | All atoms of S4 | B | O | F | Sn |
| --- | --- | --- | --- | --- | --- |
| 600 | 44% | 32% | 39% | 50% | 52% |

Texture, absorption, anomalous scattering and diffuse scattering are left out. Neutrons are strongly absorbed by natural B, and that absorption is left out. With the force constants interpolated between the supercell's own wave vectors, S4 has imaginary modes down to 0.18i THz, which are left out of any sum that meets them. At q = (0, 1/14, 1/14) in the conventional cell's reciprocal axes, interpolation gives 0.18i THz, and a supercell that holds that wave vector gives 0.21 THz. So that mode is an artefact of the interpolation. In S4 44% of the rms force at 600 K isn't harmonic, so its values at that temperature and above are rough. No separate long-range electric term is added to the phonons, so the splitting of longitudinal from transverse optical modes is missing at Γ and rough near it.
